# The gap against temperature: Rb3Li2Tl2Ag2Sb9O27, polymorph F1

The nominal charges in Rb3Li2Tl2Ag2Sb9O27 are Rb +1, Li +1, Tl +1, Ag +1, Sb +5 and O -2.

## The gap against temperature of Rb3Li2Tl2Ag2Sb9O27 in polymorph F1

Structure: F1-1 (P1), 45 atoms, which stands for 78% of the polymorph's weight at 300 K; these results are for that ordering alone

Atoms move even at 0 K, and that moves the band edges. The shift is found here by freezing the motion. In a supercell every phonon is given its root mean square amplitude at a temperature, with a random sign, and DFT gives the levels of that one arrangement. Each pattern of signs is calculated forward and reversed, which cancels every term that is odd in the displacements, and several patterns show how much is left of the cross terms between modes. The same signs serve at every temperature. Freezing the atoms is sound between levels that lie far more than a phonon's energy apart, and is rough for closer ones.

The levels are from VASP with r²SCAN+rVV10 at a cutoff of 500 eV. The density is summed at the one wave vector (¼, ¼, ¼) of the supercell, which can split degenerate levels a little, and the wave vectors of the band edges are added with no weight. The weighted point alone sets the Fermi level, so the occupations that VASP prints at the others mean nothing, and the edges are found by counting bands. Only differences from the same supercell at rest are used. A single edge's shift is measured from the cell's mean electrostatic potential, and only the gap's is free of that reference.

### The supercells and their phonons

A displaced supercell samples only the phonons whose waves fit it, so it should be wide in every direction. Among the multiples of the cell of its size, the roundest was taken. There is no smaller one to check it against. One of 135 atoms was tried first, and its electrons didn't settle in the time given.

| Supercell | Atoms | Rows, in the cell's vectors | Lengths (Å) | Volume (Å³) |
| --- | --- | --- | --- | --- |
| Main | 45 | 1 0 0; 0 1 0; 0 0 1 | 8.04, 8.23, 10.57 | 641 |

The phonons come from PET-MAD, a potential learned from r²SCAN, which is the one meant here unless another is named, by displacements of 0.02 Å at DFT's lattice. Its atoms were first relaxed, and moved by at most 0.046 Å. The modes are then laid on DFT's own positions. All of that took 68 s of wall time on 16 virtual x86-64 CPUs (AMD EPYC), loading included. The main supercell has 132 modes besides the translations, all real. Their frequencies in THz are:

```
0.97 1.09 1.44 1.53 1.72 1.78 1.83 1.91 2.01 2.09 2.25 2.27 2.43 2.62 2.77 2.83
2.88 2.97 2.99 3.07 3.13 3.40 3.67 3.79 3.88 4.03 4.08 4.17 4.20 4.27 4.29 4.47
4.58 4.79 5.46 5.65 5.79 5.82 5.96 6.07 6.26 6.36 6.43 6.70 6.98 7.13 7.23 7.33
7.45 7.54 7.85 8.24 8.41 8.70 8.72 8.91 9.03 9.07 9.17 9.34 9.48 9.55 9.63 9.77
9.87 10.24 10.26 10.34 10.60 10.66 10.74 10.84 10.93 10.95 11.78 11.90 12.10 12.14 12.34 12.65
13.00 13.08 13.33 13.36 13.64 13.80 14.19 14.27 14.30 14.48 14.59 14.74 14.81 14.87 15.05 15.16
15.20 15.44 15.50 15.58 15.79 15.98 16.04 16.31 16.40 16.53 16.55 16.76 16.86 17.10 17.18 17.27
17.52 17.64 17.71 17.80 17.89 18.05 18.06 18.26 18.43 18.76 19.12 21.44 21.94 22.24 22.70 22.86
23.64 23.89 24.79 25.84
```

A mode of angular frequency ω has the mean square amplitude σ² = (ħ/2ω) coth(ħω/2kT), in coordinates weighted by the square root of the mass. Summed over the modes, that gives each element's root mean square displacement along one axis, in pm:

| T (K) | Li | O | Rb | Ag | Sb | Tl |
| --- | --- | --- | --- | --- | --- | --- |
| 0 | 7.7 | 5.5 | 4.6 | 4.4 | 2.7 | 3.8 |
| 75 | 7.9 | 5.7 | 5.8 | 5.9 | 3.1 | 5.9 |
| 150 | 8.4 | 6.4 | 7.7 | 8.0 | 3.9 | 8.1 |
| 300 | 10.0 | 8.0 | 10.7 | 11.1 | 5.2 | 11.4 |
| 600 | 13.2 | 10.8 | 15.0 | 15.7 | 7.3 | 16.1 |

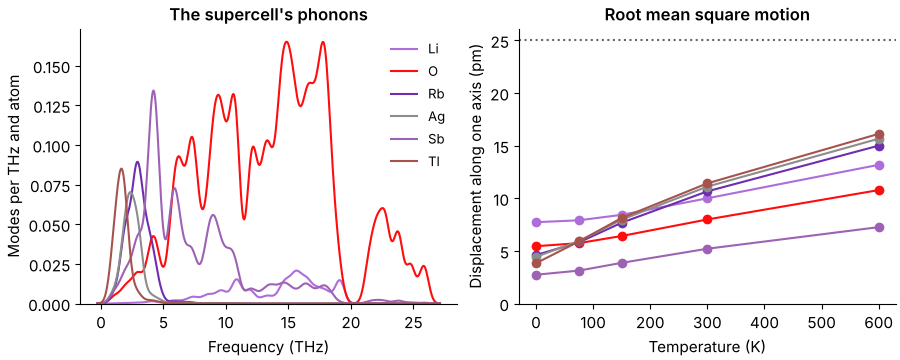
The phonons from which the supercell of 45 atoms is displaced, divided among the elements by their shares of each mode's kinetic energy (left), and each element's harmonic motion (right). Temperatures at which any element passes the dotted line aren't used.

Harmonic motion is taken as a guide only up to 25 pm, and the supercells are displaced as at 0, 300 and 600 K.

### The main supercell, of 45 atoms

At rest its 398 electrons fill 199 bands. VASP's settings, its cycles and its levels round the gap were:

```
ENCUT = 500
EDIFF = 1.35e-05
NBANDS = 240
ISMEAR = 0
SIGMA = 0.02
METAGGA = R2SCAN
LUSE_VDW = True
BPARAM = 11.95
CPARAM = 0.0093
ISYM = -1
```

```
       N       E                     dE             d eps       ncg     rms          rms(c)
DAV:   1    -0.751676528537E+03   -0.75168E+03   -0.15494E+02  1815   0.200E+02    0.891E+01
DAV:   2    -0.787209244885E+03   -0.35533E+02   -0.84369E+02  1800   0.146E+02    0.613E+01
DAV:   3    -0.695258021932E+03    0.91951E+02   -0.30776E+02  1920   0.118E+02    0.429E+01
DAV:   4    -0.670084075297E+03    0.25174E+02   -0.32821E+01  1890   0.551E+01    0.361E+01
DAV:   5    -0.656123464317E+03    0.13961E+02   -0.27399E+01  1875   0.355E+01    0.232E+01
DAV:   6    -0.649967978574E+03    0.61555E+01   -0.32934E+01  1860   0.599E+01    0.725E+00
DAV:   7    -0.650040635957E+03   -0.72657E-01   -0.94984E+00  1830   0.312E+01    0.624E+00
DAV:   8    -0.650066199083E+03   -0.25563E-01   -0.12512E+00  1905   0.122E+01    0.364E+00
DAV:   9    -0.650088393824E+03   -0.22195E-01   -0.49147E-01  1920   0.883E+00    0.131E+00
DAV:  10    -0.650097061128E+03   -0.86673E-02   -0.16012E-01  1920   0.341E+00    0.125E+00
DAV:  11    -0.650102076373E+03   -0.50152E-02   -0.33591E-02  1920   0.131E+00    0.854E-01
DAV:  12    -0.650095290745E+03    0.67856E-02   -0.24927E-02  1830   0.212E+00    0.417E-01
DAV:  13    -0.650094434624E+03    0.85612E-03   -0.14229E-02  1920   0.936E-01    0.209E-01
DAV:  14    -0.650094471842E+03   -0.37218E-04   -0.52430E-03  1920   0.794E-01    0.774E-02
DAV:  15    -0.650094309676E+03    0.16217E-03   -0.16736E-03  1920   0.452E-01    0.540E-02
DAV:  16    -0.650094372782E+03   -0.63105E-04   -0.13723E-03  1920   0.301E-01    0.477E-02
DAV:  17    -0.650094400311E+03   -0.27529E-04   -0.66648E-04  1920   0.228E-01    0.308E-02
DAV:  18    -0.650094436797E+03   -0.36486E-04   -0.34494E-04  1785   0.122E-01    0.241E-02
DAV:  19    -0.650094452663E+03   -0.15865E-04   -0.19127E-04  1470   0.110E-01    0.166E-02
DAV:  20    -0.650094463905E+03   -0.11242E-04   -0.12214E-04  1335   0.778E-02
   1 F= -.65009446E+03 E0= -.65009446E+03  d E =-.112701E-92
```

```
 k-point     2 :       0.0000    0.0000    0.0000
  band No.  band energies     occupation
    194       2.5748      2.00000
    195       2.6877      2.00000
    196       2.7236      2.00000
    197       3.1072      2.00000
    198       3.1743      2.00000
    199       3.5387      2.00000
    200       5.1627      0.00000
    201       6.5599      0.00000
    202       7.0150      0.00000
    203       7.1422      0.00000
    204       7.5386      0.00000
    205       7.8041      0.00000
```

In the supercell's zone the valence edge lies at Γ, and the conduction edge at Γ. The gap at rest is 5.1627 − 3.5387 = 1.6240 eV, the energy is −650.0945 eV, and the root mean square force 0.015 eV/Å.

Vibrations mix levels that are closer than a phonon's energy, which here reaches 107 meV. So each edge is followed as the mean of a group of levels, cut off at the widest spacing that starts within 100 meV of the edge and ends beyond 35 meV. That is one level for the valence edge, at 3.5387 eV, and one level for the conduction edge, at 5.1627 eV. Their separation at rest is 1.6240 eV, and its change is taken as the gap's shift.

#### Main supercell at 0 K

Pattern 1, forward: 18 cycles, energy −648.6094 eV, root mean square force 0.762 eV/Å.

```
 k-point     2 :       0.0000    0.0000    0.0000
  band No.  band energies     occupation
    194       2.6193      2.00000
    195       2.7379      2.00000
    196       2.8623      2.00000
    197       3.1232      2.00000
    198       3.3589      2.00000
    199       3.5755      2.00000
    200       5.1673      0.00000
    201       6.6455      0.00000
    202       7.0296      0.00000
    203       7.1558      0.00000
    204       7.5516      0.00000
    205       7.6771      0.00000
```

Pattern 1, reversed: 13 cycles, energy −648.7190 eV, root mean square force 0.676 eV/Å.

```
 k-point     2 :       0.0000    0.0000    0.0000
  band No.  band energies     occupation
    194       2.6105      2.00000
    195       2.7154      2.00000
    196       2.7461      2.00000
    197       3.0097      2.00000
    198       3.2327      2.00000
    199       3.5116      2.00000
    200       5.0918      0.00000
    201       6.4015      0.00000
    202       6.6997      0.00000
    203       7.0028      0.00000
    204       7.4323      0.00000
    205       7.6077      0.00000
```

Pattern 2, forward: 25 cycles, energy −648.6661 eV, root mean square force 0.687 eV/Å.

```
 k-point     2 :       0.0000    0.0000    0.0000
  band No.  band energies     occupation
    194       2.5128      2.00000
    195       2.6644      2.00000
    196       2.7706      2.00000
    197       3.1420      2.00000
    198       3.2284      2.00000
    199       3.3525      2.00000
    200       5.1209      0.00000
    201       6.6038      0.00000
    202       6.8579      0.00000
    203       6.9719      0.00000
    204       7.4806      0.00000
    205       7.6801      0.00000
```

Pattern 2, reversed: 12 cycles, energy −648.6455 eV, root mean square force 0.688 eV/Å.

```
 k-point     2 :       0.0000    0.0000    0.0000
  band No.  band energies     occupation
    194       2.6907      2.00000
    195       2.7709      2.00000
    196       2.8224      2.00000
    197       3.0900      2.00000
    198       3.2337      2.00000
    199       3.7298      1.99999
    200       5.1439      0.00000
    201       6.3936      0.00000
    202       6.9308      0.00000
    203       7.0691      0.00000
    204       7.4589      0.00000
    205       7.7513      0.00000
```

| Pattern | Separation, forward (eV) | Reversed (eV) | Their mean (eV) | Less that at rest (meV) | Valence edge's shift (meV) | Conduction edge's shift (meV) |
| --- | --- | --- | --- | --- | --- | --- |
| 1 | 1.5918 | 1.5802 | 1.5860 | −38.0 | +4.8 | −33.2 |
| 2 | 1.7684 | 1.4141 | 1.5913 | −32.8 | +2.5 | −30.3 |

The mean shift of the gap is −35.4 meV, with a standard error of 2.6 meV over the 2 patterns.

#### Main supercell at 300 K

Pattern 1, forward: 12 cycles, energy −647.8073 eV, root mean square force 0.848 eV/Å.

```
 k-point     2 :       0.0000    0.0000    0.0000
  band No.  band energies     occupation
    194       2.6522      2.00000
    195       2.7380      2.00000
    196       2.8766      2.00000
    197       3.1258      2.00000
    198       3.4828      2.00000
    199       3.5665      2.00000
    200       5.1725      0.00000
    201       6.7157      0.00000
    202       7.0344      0.00000
    203       7.1862      0.00000
    204       7.5548      0.00000
    205       7.6132      0.00000
```

Pattern 1, reversed: 19 cycles, energy −648.0135 eV, root mean square force 0.750 eV/Å.

```
 k-point     2 :       0.0000    0.0000    0.0000
  band No.  band energies     occupation
    194       2.6299      2.00000
    195       2.7148      2.00000
    196       2.7671      2.00000
    197       3.0198      2.00000
    198       3.2554      2.00000
    199       3.5034      2.00000
    200       5.0710      0.00000
    201       6.2642      0.00000
    202       6.6374      0.00000
    203       6.9547      0.00000
    204       7.4282      0.00000
    205       7.5688      0.00000
```

Pattern 2, forward: 16 cycles, energy −647.9557 eV, root mean square force 0.765 eV/Å.

```
 k-point     2 :       0.0000    0.0000    0.0000
  band No.  band energies     occupation
    194       2.5238      2.00000
    195       2.7133      2.00000
    196       2.8128      2.00000
    197       3.0512      2.00000
    198       3.2490      2.00000
    199       3.3124      2.00000
    200       5.1152      0.00000
    201       6.5606      0.00000
    202       6.8169      0.00000
    203       7.0279      0.00000
    204       7.4407      0.00000
    205       7.6233      0.00000
```

Pattern 2, reversed: 12 cycles, energy −647.8539 eV, root mean square force 0.771 eV/Å.

```
 k-point     2 :       0.0000    0.0000    0.0000
  band No.  band energies     occupation
    194       2.7348      2.00000
    195       2.7979      2.00000
    196       2.8671      2.00000
    197       3.1330      2.00000
    198       3.3316      2.00000
    199       3.7202      2.00000
    200       5.1408      0.00000
    201       6.3538      0.00000
    202       6.8829      0.00000
    203       7.0325      0.00000
    204       7.4485      0.00000
    205       7.7026      0.00000
```

Pattern 3, forward: 12 cycles, energy −647.9746 eV, root mean square force 0.745 eV/Å.

```
 k-point     2 :       0.0000    0.0000    0.0000
  band No.  band energies     occupation
    194       2.6940      2.00000
    195       2.9008      2.00000
    196       2.9368      2.00000
    197       3.2295      2.00000
    198       3.3259      2.00000
    199       3.8884      2.00000
    200       5.1979      0.00000
    201       6.2742      0.00000
    202       6.8409      0.00000
    203       7.1227      0.00000
    204       7.5235      0.00000
    205       7.7036      0.00000
```

Pattern 3, reversed: 23 cycles, energy −647.8217 eV, root mean square force 0.770 eV/Å.

```
 k-point     2 :       0.0000    0.0000    0.0000
  band No.  band energies     occupation
    194       2.5534      2.00000
    195       2.6720      2.00000
    196       2.7939      2.00000
    197       2.9244      2.00000
    198       3.0855      2.00000
    199       3.2170      1.99982
    200       4.9366      0.00000
    201       6.5336      0.00000
    202       6.7690      0.00000
    203       7.0157      0.00000
    204       7.0790      0.00000
    205       7.4851      0.00000
```

| Pattern | Separation, forward (eV) | Reversed (eV) | Their mean (eV) | Less that at rest (meV) | Valence edge's shift (meV) | Conduction edge's shift (meV) |
| --- | --- | --- | --- | --- | --- | --- |
| 1 | 1.6060 | 1.5676 | 1.5868 | −37.2 | −3.7 | −40.9 |
| 2 | 1.8028 | 1.4206 | 1.6117 | −12.3 | −22.4 | −34.7 |
| 3 | 1.3095 | 1.7196 | 1.5146 | −109.5 | +14.0 | −95.5 |

The mean shift of the gap is −53.0 meV, with a standard error of 29.1 meV over the 3 patterns.

#### Main supercell at 600 K

Pattern 1, forward: 28 cycles, energy −646.1915 eV, root mean square force 1.075 eV/Å.

```
 k-point     2 :       0.0000    0.0000    0.0000
  band No.  band energies     occupation
    194       2.7440      2.00000
    195       2.8031      2.00000
    196       2.9056      2.00000
    197       3.1710      2.00000
    198       3.5641      2.00000
    199       3.6608      2.00000
    200       5.1831      0.00000
    201       6.6977      0.00000
    202       6.9822      0.00000
    203       7.1590      0.00000
    204       7.5017      0.00000
    205       7.5587      0.00000
```

Pattern 1, reversed: 12 cycles, energy −646.6297 eV, root mean square force 0.936 eV/Å.

```
 k-point     2 :       0.0000    0.0000    0.0000
  band No.  band energies     occupation
    194       2.6582      2.00000
    195       2.7513      2.00000
    196       2.8087      2.00000
    197       3.0311      2.00000
    198       3.2860      2.00000
    199       3.4918      2.00000
    200       5.0207      0.00000
    201       6.1809      0.00000
    202       6.5209      0.00000
    203       6.8815      0.00000
    204       7.3881      0.00000
    205       7.4713      0.00000
```

Pattern 2, forward: 22 cycles, energy −646.5515 eV, root mean square force 0.960 eV/Å.

```
 k-point     2 :       0.0000    0.0000    0.0000
  band No.  band energies     occupation
    194       2.5495      2.00000
    195       2.7456      2.00000
    196       2.8727      2.00000
    197       3.0355      2.00000
    198       3.2457      2.00000
    199       3.3168      2.00000
    200       5.1001      0.00000
    201       6.4327      0.00000
    202       6.7262      0.00000
    203       7.0661      0.00000
    204       7.3414      0.00000
    205       7.5423      0.00000
```

Pattern 2, reversed: 19 cycles, energy −646.2698 eV, root mean square force 0.969 eV/Å.

```
 k-point     2 :       0.0000    0.0000    0.0000
  band No.  band energies     occupation
    194       2.7968      2.00000
    195       2.8707      2.00000
    196       2.9431      2.00000
    197       3.1604      2.00000
    198       3.4188      2.00000
    199       3.7301      2.00000
    200       5.1276      0.00000
    201       6.3192      0.00000
    202       6.7949      0.00000
    203       6.9512      0.00000
    204       7.3681      0.00000
    205       7.6291      0.00000
```

Pattern 3, forward: 12 cycles, energy −646.5974 eV, root mean square force 0.910 eV/Å.

```
 k-point     2 :       0.0000    0.0000    0.0000
  band No.  band energies     occupation
    194       2.7552      2.00000
    195       2.9620      2.00000
    196       3.0003      2.00000
    197       3.2310      2.00000
    198       3.3900      2.00000
    199       3.9617      2.00000
    200       5.1778      0.00000
    201       6.1914      0.00000
    202       6.7378      0.00000
    203       7.0862      0.00000
    204       7.3685      0.00000
    205       7.5876      0.00000
```

Pattern 3, reversed: 12 cycles, energy −646.2172 eV, root mean square force 0.978 eV/Å.

```
 k-point     2 :       0.0000    0.0000    0.0000
  band No.  band energies     occupation
    194       2.5923      2.00000
    195       2.7121      2.00000
    196       2.8599      2.00000
    197       2.8715      2.00000
    198       3.0463      2.00000
    199       3.1979      2.00000
    200       4.8539      0.00000
    201       6.3827      0.00000
    202       6.6830      0.00000
    203       6.8865      0.00000
    204       7.0432      0.00000
    205       7.3970      0.00000
```

| Pattern | Separation, forward (eV) | Reversed (eV) | Their mean (eV) | Less that at rest (meV) | Valence edge's shift (meV) | Conduction edge's shift (meV) |
| --- | --- | --- | --- | --- | --- | --- |
| 1 | 1.5223 | 1.5289 | 1.5256 | −98.4 | +37.6 | −60.8 |
| 2 | 1.7833 | 1.3975 | 1.5904 | −33.6 | −15.2 | −48.8 |
| 3 | 1.2161 | 1.6560 | 1.4361 | −187.9 | +41.1 | −146.8 |

The mean shift of the gap is −106.7 meV, with a standard error of 44.7 meV over the 3 patterns.

Pattern 3 at 0 K isn't used, since a run didn't finish.

### Wider groups of levels

Displacements also make the edge's levels repel those a little further out. That narrows the gap in the real crystal too, but a supercell holds only a few of those levels, and one that happens to lie close can push far too hard. In a flat band the outermost level is also just that of the site which the displacements favour most. The mean of a wider group, cut off at the widest spacing between 0.15 and 0.35 eV from the edge, has none of these effects among its own levels, real or not, though it keeps those with deeper ones, and may take in other bands that move differently. Its difference from the edge's own shift is counted as an error. In the main supercell the wide groups have 1 and 1 of the valence and conduction levels, whose means lie 1.6240 eV apart at rest.

| Supercell | T (K) | Pattern | Separation, forward (eV) | Reversed (eV) | Their mean less that at rest (meV) |
| --- | --- | --- | --- | --- | --- |
| Main | 0 | 1 | 1.5918 | 1.5802 | −38.0 |
| Main | 0 | 2 | 1.7684 | 1.4141 | −32.8 |
| Main | 300 | 1 | 1.6060 | 1.5676 | −37.2 |
| Main | 300 | 2 | 1.8028 | 1.4206 | −12.3 |
| Main | 300 | 3 | 1.3095 | 1.7196 | −109.5 |
| Main | 600 | 1 | 1.5223 | 1.5289 | −98.4 |
| Main | 600 | 2 | 1.7833 | 1.3975 | −33.6 |
| Main | 600 | 3 | 1.2161 | 1.6560 | −187.9 |

### The amplitudes against DFT's forces

The displaced supercells also test the amplitudes. DFT's forces F do the work W = −F·u against the displacements u, which for harmonic motion is twice the energy E above rest. So 2E − W/2 is the quadratic part of DFT's energy, which should equal the potential's harmonic energy, and W/2 − E is the quartic part.

| T (K) | Pattern | Potential's harmonic energy (eV) | E, mean of the pair (eV) | W, mean of the pair (eV) | Quadratic part (eV) | Quartic part (eV) |
| --- | --- | --- | --- | --- | --- | --- |
| 0 | 1 | 1.452 | 1.430 | 2.870 | 1.425 | 0.005 |
| 0 | 2 | 1.452 | 1.439 | 2.876 | 1.439 | −0.001 |
| 300 | 1 | 2.203 | 2.184 | 4.407 | 2.165 | 0.020 |
| 300 | 2 | 2.203 | 2.190 | 4.409 | 2.175 | 0.015 |
| 300 | 3 | 2.203 | 2.196 | 4.402 | 2.192 | 0.005 |
| 600 | 1 | 3.681 | 3.684 | 7.493 | 3.621 | 0.062 |
| 600 | 2 | 3.681 | 3.684 | 7.468 | 3.634 | 0.050 |
| 600 | 3 | 3.681 | 3.687 | 7.426 | 3.662 | 0.026 |

The mean work over twice the potential's mean harmonic energy is r = 0.989 at 0 K, r = 1.000 at 300 K and r = 1.013 at 600 K. A ratio above 1, from either part, means that DFT's own amplitudes would be smaller. Their squares, and with them the shift, go as 1/√r at 0 K and nearer to 1/r when warm.

### Polar waves longer than the supercell

A periodic supercell holds no wave longer than itself, and so misses the long-range field of those longitudinal optical phonons, which binds a free electron and a free hole. That part is added by Fröhlich's model, to lowest order, over a sphere of wave vectors with the volume of the supercell's zone. Its radius is q = (6π²/641)^(1/3) = 0.4520 Å⁻¹. A phonon of energy ħω and strength s moves an edge of mass m into the gap by s (e²k/π) [(n + 1) arctan(q/k) + (n/2) ln|(q − k)/(q + k)|], where k = √(2mω/ħ), n is its Bose occupation and e² = 14.400 eV Å. The second term, for absorption, works against the first, so this part need not grow on warming. Its singularity at q = k is rounded off over a tenth of k.

The phonons and strengths are the poles of the inverse of the direction-averaged permittivity, from this structure's Born charges, modes at Γ and electronic permittivity, ε∞ = 3.919. Those three are taken from the calculation of the permittivity and Born charges, by perturbation theory and finite displacements. The strengths add up to 0.1675, which is 1/ε∞ less the inverse of the static permittivity. The bands' curvatures are second differences of VASP's r²SCAN levels in the relaxed structure, at each edge and 0.05 Å⁻¹ to either side of it:

| Inverse mass (1/mₑ) | Along x | Along y | Along z |
| --- | --- | --- | --- |
| Holes | 0.315 | 0.388 | 0.031 |
| Electrons | 1.375 | 1.459 | 1.291 |

The masses are the inverses of these, and are capped at 50 electron masses. An inverse mass under 0.1 means that the level moves by under 1 meV over that step, or the wrong way, so it shows little more than that the band is flat there. The formula is averaged over 400 directions d, along each of which the inverse mass is the sum of d²/m over x, y and z.

| Phonon (meV) | Strength s | Hole at 0 K (meV) | Electron at 0 K (meV) | Hole at 300 K (meV) | Electron at 300 K (meV) | Hole at 600 K (meV) | Electron at 600 K (meV) |
| --- | --- | --- | --- | --- | --- | --- | --- |
| 4.47 | 0.0052 | 2.6 | 1.1 | 14.2 | 6.4 | 26.9 | 12.3 |
| 5.92 | 0.0014 | 0.8 | 0.3 | 3.3 | 1.5 | 6.1 | 2.8 |
| 6.39 | 0.0019 | 1.1 | 0.5 | 4.3 | 2.0 | 7.9 | 3.8 |
| 7.12 | 0.0003 | 0.2 | 0.1 | 0.6 | 0.3 | 1.1 | 0.5 |
| 7.32 | 0.0009 | 0.5 | 0.2 | 1.9 | 0.9 | 3.4 | 1.6 |
| 7.78 | 0.0005 | 0.3 | 0.1 | 1.0 | 0.5 | 1.9 | 0.9 |
| 8.03 | 0.0002 | 0.1 | 0.0 | 0.4 | 0.2 | 0.7 | 0.3 |
| 8.42 | 0.0011 | 0.7 | 0.3 | 2.2 | 1.1 | 4.0 | 1.9 |
| 8.85 | 0.0011 | 0.7 | 0.3 | 2.1 | 1.0 | 3.7 | 1.8 |
| 9.46 | 0.0023 | 1.5 | 0.6 | 4.2 | 2.0 | 7.3 | 3.7 |
| 9.62 | 0.0026 | 1.8 | 0.8 | 4.8 | 2.4 | 8.5 | 4.3 |
| 11.72 | 0.0003 | 0.2 | 0.1 | 0.5 | 0.2 | 0.8 | 0.4 |
| 12.01 | 0.0006 | 0.4 | 0.2 | 0.9 | 0.5 | 1.6 | 0.8 |
| 12.29 | 0.0004 | 0.3 | 0.1 | 0.7 | 0.3 | 1.2 | 0.6 |
| 12.80 | 0.0003 | 0.2 | 0.1 | 0.5 | 0.2 | 0.8 | 0.4 |
| 12.97 | 0.0006 | 0.5 | 0.2 | 1.0 | 0.5 | 1.7 | 0.9 |
| 14.06 | 0.0005 | 0.4 | 0.2 | 0.8 | 0.4 | 1.4 | 0.7 |
| 15.29 | 0.0006 | 0.5 | 0.2 | 1.0 | 0.5 | 1.6 | 0.9 |
| 15.62 | 0.0002 | 0.1 | 0.1 | 0.2 | 0.1 | 0.4 | 0.2 |
| 16.31 | 0.0036 | 2.9 | 1.3 | 5.2 | 2.7 | 8.3 | 4.6 |
| 17.02 | 0.0003 | 0.2 | 0.1 | 0.4 | 0.2 | 0.6 | 0.4 |
| 17.24 | 0.0002 | 0.2 | 0.1 | 0.3 | 0.2 | 0.5 | 0.3 |
| 17.49 | 0.0001 | 0.1 | 0.0 | 0.1 | 0.1 | 0.2 | 0.1 |
| 17.60 | 0.0002 | 0.2 | 0.1 | 0.3 | 0.1 | 0.4 | 0.2 |
| 17.83 | 0.0017 | 1.4 | 0.6 | 2.4 | 1.2 | 3.7 | 2.1 |
| 19.86 | 0.0002 | 0.1 | 0.1 | 0.2 | 0.1 | 0.3 | 0.2 |
| 22.68 | 0.0002 | 0.2 | 0.1 | 0.3 | 0.1 | 0.4 | 0.2 |
| 23.28 | 0.0001 | 0.1 | 0.1 | 0.2 | 0.1 | 0.2 | 0.1 |
| 23.96 | 0.0003 | 0.3 | 0.1 | 0.4 | 0.2 | 0.5 | 0.3 |
| 23.97 | 0.0001 | 0.1 | 0.1 | 0.2 | 0.1 | 0.2 | 0.1 |
| 25.04 | 0.0010 | 1.0 | 0.5 | 1.3 | 0.7 | 1.9 | 1.1 |
| 25.94 | 0.0004 | 0.4 | 0.2 | 0.6 | 0.3 | 0.8 | 0.5 |
| 26.36 | 0.0021 | 2.1 | 1.0 | 2.7 | 1.4 | 3.7 | 2.2 |
| 26.55 | 0.0003 | 0.3 | 0.1 | 0.4 | 0.2 | 0.5 | 0.3 |
| 27.83 | 0.0031 | 3.1 | 1.5 | 3.9 | 2.1 | 5.4 | 3.3 |
| 28.81 | 0.0001 | 0.1 | 0.1 | 0.1 | 0.1 | 0.2 | 0.1 |
| 29.51 | 0.0003 | 0.3 | 0.1 | 0.3 | 0.2 | 0.4 | 0.3 |
| 29.78 | 0.0018 | 1.9 | 0.9 | 2.3 | 1.2 | 3.0 | 1.9 |
| 30.33 | 0.0008 | 0.8 | 0.4 | 1.0 | 0.5 | 1.3 | 0.8 |
| 30.86 | 0.0002 | 0.2 | 0.1 | 0.2 | 0.1 | 0.3 | 0.2 |
| 31.10 | 0.0005 | 0.6 | 0.3 | 0.7 | 0.4 | 0.9 | 0.6 |
| 32.40 | 0.0004 | 0.4 | 0.2 | 0.5 | 0.3 | 0.7 | 0.4 |
| 33.89 | 0.0002 | 0.2 | 0.1 | 0.2 | 0.1 | 0.3 | 0.2 |
| 34.66 | 0.0002 | 0.2 | 0.1 | 0.2 | 0.1 | 0.3 | 0.2 |
| 38.08 | 0.0005 | 0.5 | 0.3 | 0.6 | 0.3 | 0.7 | 0.5 |
| 38.88 | 0.0002 | 0.2 | 0.1 | 0.2 | 0.1 | 0.3 | 0.2 |
| 39.36 | 0.0002 | 0.2 | 0.1 | 0.2 | 0.1 | 0.2 | 0.1 |
| 40.70 | 0.0004 | 0.5 | 0.2 | 0.5 | 0.3 | 0.6 | 0.4 |
| 41.74 | 0.0047 | 5.4 | 2.7 | 5.9 | 3.2 | 7.0 | 4.5 |
| 42.39 | 0.0001 | 0.1 | 0.1 | 0.1 | 0.1 | 0.2 | 0.1 |
| 42.59 | 0.0013 | 1.5 | 0.7 | 1.6 | 0.9 | 1.9 | 1.2 |
| 43.20 | 0.0065 | 7.5 | 3.7 | 8.2 | 4.5 | 9.6 | 6.2 |
| 43.78 | 0.0004 | 0.5 | 0.2 | 0.5 | 0.3 | 0.6 | 0.4 |
| 44.21 | 0.0019 | 2.2 | 1.1 | 2.4 | 1.3 | 2.7 | 1.8 |
| 44.45 | 0.0055 | 6.4 | 3.2 | 6.9 | 3.8 | 8.0 | 5.2 |
| 44.88 | 0.0011 | 1.3 | 0.7 | 1.4 | 0.8 | 1.6 | 1.1 |
| 45.18 | 0.0004 | 0.5 | 0.3 | 0.5 | 0.3 | 0.6 | 0.4 |
| 45.48 | 0.0036 | 4.2 | 2.1 | 4.5 | 2.5 | 5.2 | 3.4 |
| 49.00 | 0.0003 | 0.4 | 0.2 | 0.4 | 0.2 | 0.5 | 0.3 |
| 49.52 | 0.0007 | 0.9 | 0.4 | 0.9 | 0.5 | 1.0 | 0.7 |
| 50.55 | 0.0014 | 1.7 | 0.8 | 1.7 | 1.0 | 2.0 | 1.3 |
| 51.16 | 0.0013 | 1.6 | 0.8 | 1.7 | 0.9 | 1.9 | 1.2 |
| 53.68 | 0.0003 | 0.4 | 0.2 | 0.4 | 0.2 | 0.4 | 0.3 |
| 55.02 | 0.0001 | 0.2 | 0.1 | 0.2 | 0.1 | 0.2 | 0.1 |
| 55.21 | 0.0003 | 0.4 | 0.2 | 0.4 | 0.2 | 0.4 | 0.3 |
| 56.07 | 0.0002 | 0.2 | 0.1 | 0.2 | 0.1 | 0.2 | 0.1 |
| 57.20 | 0.0002 | 0.2 | 0.1 | 0.2 | 0.1 | 0.2 | 0.2 |
| 58.66 | 0.0002 | 0.3 | 0.1 | 0.3 | 0.2 | 0.3 | 0.2 |
| 59.88 | 0.0001 | 0.2 | 0.1 | 0.2 | 0.1 | 0.2 | 0.1 |
| 60.26 | 0.0014 | 1.7 | 0.9 | 1.8 | 1.0 | 1.9 | 1.2 |
| 60.78 | 0.0002 | 0.3 | 0.1 | 0.3 | 0.2 | 0.3 | 0.2 |
| 61.07 | 0.0003 | 0.3 | 0.2 | 0.3 | 0.2 | 0.4 | 0.2 |
| 61.30 | 0.0006 | 0.8 | 0.4 | 0.8 | 0.5 | 0.9 | 0.6 |
| 62.41 | 0.0002 | 0.2 | 0.1 | 0.3 | 0.1 | 0.3 | 0.2 |
| 63.15 | 0.0010 | 1.3 | 0.7 | 1.4 | 0.8 | 1.4 | 0.9 |
| 63.85 | 0.0001 | 0.2 | 0.1 | 0.2 | 0.1 | 0.2 | 0.1 |
| 64.24 | 0.0002 | 0.3 | 0.1 | 0.3 | 0.2 | 0.3 | 0.2 |
| 64.62 | 0.0019 | 2.4 | 1.3 | 2.5 | 1.4 | 2.6 | 1.7 |
| 65.38 | 0.0007 | 0.9 | 0.5 | 1.0 | 0.5 | 1.0 | 0.7 |
| 66.68 | 0.0007 | 0.9 | 0.4 | 0.9 | 0.5 | 0.9 | 0.6 |
| 68.07 | 0.0004 | 0.6 | 0.3 | 0.6 | 0.3 | 0.6 | 0.4 |
| 69.04 | 0.0011 | 1.5 | 0.8 | 1.5 | 0.8 | 1.5 | 1.0 |
| 70.48 | 0.0021 | 2.8 | 1.5 | 2.8 | 1.6 | 2.9 | 1.9 |
| 70.85 | 0.0002 | 0.3 | 0.2 | 0.3 | 0.2 | 0.3 | 0.2 |
| 71.16 | 0.0012 | 1.6 | 0.8 | 1.6 | 0.9 | 1.6 | 1.0 |
| 72.07 | 0.0014 | 1.9 | 1.0 | 1.9 | 1.0 | 1.9 | 1.2 |
| 72.82 | 0.0038 | 5.0 | 2.7 | 5.1 | 2.8 | 5.2 | 3.4 |
| 73.57 | 0.0025 | 3.4 | 1.8 | 3.4 | 1.9 | 3.5 | 2.3 |
| 73.79 | 0.0054 | 7.2 | 3.8 | 7.2 | 4.0 | 7.4 | 4.8 |
| 74.04 | 0.0033 | 4.4 | 2.3 | 4.4 | 2.4 | 4.5 | 2.9 |
| 74.47 | 0.0045 | 6.0 | 3.2 | 6.0 | 3.3 | 6.2 | 4.0 |
| 75.12 | 0.0043 | 5.9 | 3.1 | 5.9 | 3.3 | 6.0 | 3.9 |
| 75.68 | 0.0032 | 4.3 | 2.3 | 4.3 | 2.4 | 4.4 | 2.9 |
| 76.50 | 0.0040 | 5.5 | 2.9 | 5.5 | 3.1 | 5.6 | 3.6 |
| 77.38 | 0.0042 | 5.7 | 3.0 | 5.7 | 3.2 | 5.8 | 3.7 |
| 77.87 | 0.0093 | 12.6 | 6.8 | 12.7 | 7.1 | 12.9 | 8.3 |
| 89.45 | 0.0051 | 7.2 | 4.0 | 7.2 | 4.1 | 7.2 | 4.6 |
| 92.28 | 0.0073 | 10.4 | 5.7 | 10.3 | 5.8 | 10.3 | 6.6 |
| 93.22 | 0.0006 | 0.9 | 0.5 | 0.9 | 0.5 | 0.9 | 0.6 |
| 94.50 | 0.0033 | 4.7 | 2.6 | 4.7 | 2.6 | 4.7 | 3.0 |
| 97.42 | 0.0004 | 0.5 | 0.3 | 0.5 | 0.3 | 0.5 | 0.3 |
| 99.89 | 0.0169 | 24.4 | 13.6 | 24.4 | 13.9 | 24.1 | 15.4 |
| 106.01 | 0.0043 | 6.3 | 3.6 | 6.3 | 3.6 | 6.2 | 3.9 |
| Sum | 0.1675 | 200.0 | 103.9 | 241.9 | 130.4 | 297.3 | 176.1 |

Both edges move into the gap, so its shift is minus their sum. A band isn't parabolic over the whole sphere, so the sum is repeated with every mass halved and doubled, and the larger change is its error bar.

| T (K) | Shift of the gap (meV) | With the masses halved | Doubled | Error bar |
| --- | --- | --- | --- | --- |
| 0 | −303.9 | −239.1 | −374.1 | 70.2 |
| 300 | −372.2 | −297.0 | −447.0 | 75.2 |
| 600 | −473.4 | −390.0 | −540.3 | 83.4 |

Fröhlich's coupling constant, the sum of s e²k/2ħω averaged over directions, is 7.09 for holes and 2.69 for electrons with these masses. The carriers' calculation uses its own bands' thermally averaged masses and one effective phonon, so its constants differ.

### Thermal expansion

The supercells keep the static lattice. In the calculation of compression and biaxial strain, VASP's relaxations under pressure changed this polymorph's gap by dE/d ln V = 0.59 eV. The calculation of thermal expansion and heat capacity works to first order in the phonons' Grüneisen tensors, in the structure search's learned potential, which isn't PET-MAD. It gave the volume's expansion coefficient, in 10⁻⁶/K, as 17.2 at 100 K, 23.8 at 200 K, 27.4 at 300 K, 29.4 at 400 K and 31.1 at 600 K. That is joined by straight lines from zero at 0 K and integrated. This leaves out the expansion by zero-point motion, and takes the cell to swell in the shape in which it shrinks under pressure.

| T (K) | ΔV/V | Shift of the gap (meV) |
| --- | --- | --- |
| 300 | 0.00547 | 0.59 eV × 0.00547 = +3.3 |
| 600 | 0.01436 | 0.59 eV × 0.01436 = +8.5 |

### Error bars and the sum

The sampling error is the standard error over the patterns. The error from the choice of levels is the difference from the wide groups' mean shifts, of −35.4 meV at 0 K, −53.0 meV at 300 K and −106.7 meV at 600 K. The error from the amplitudes is the shift times |1/√r − 1| at 0 K, and times |1/r − 1| above.

| T (K) | Sampling (meV) | Choice of levels (meV) | Supercell's size, by the wider groups (meV) | Amplitudes (meV) | In quadrature (meV) | DFT's restoring work over the harmonic one |
| --- | --- | --- | --- | --- | --- | --- |
| 0 | 2.6 | 0.0 | not tested | 0.2 | 2.6 | 0.99 |
| 300 | 29.1 | 0.0 | not tested | 0.0 | 29.1 | 1.00 |
| 600 | 44.7 | 0.0 | not tested | 1.4 | 44.8 | 1.01 |

The parts add up as follows, and their bars in quadrature.

| T (K) | In the supercell (meV) | By longer polar waves (meV) | By expansion (meV) | In all (meV) |
| --- | --- | --- | --- | --- |
| 0 | −35 ± 3 | −304 ± 70 | 0 | −339 ± 70 |
| 300 | −53 ± 29 | −372 ± 75 | +3 | −422 ± 81 |
| 600 | −107 ± 45 | −473 ± 83 | +9 | −571 ± 95 |

Between 300 and 600 K the slope is (−571 − (−422))/300 = −0.497 meV/K. The patterns' own slopes in the supercell are −0.204, −0.071 and −0.262 meV/K, with a standard error of 0.056. The errors from the levels, the size and the amplitudes change between those temperatures by 0.000, 0.000 and 0.005 meV/K, and all four in quadrature give ±0.057 meV/K.

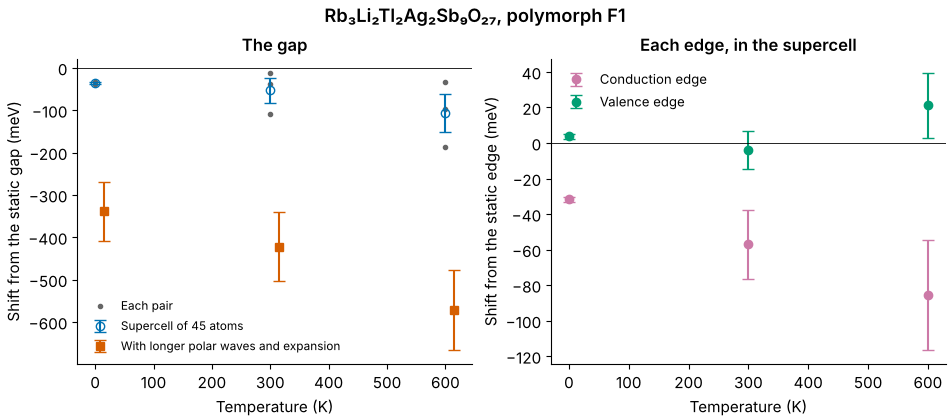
The gap's shift from its value with the atoms at rest, with its error bars (left), and each edge's shift in the main supercell, with its standard error (right). Points of one temperature are set a little apart.

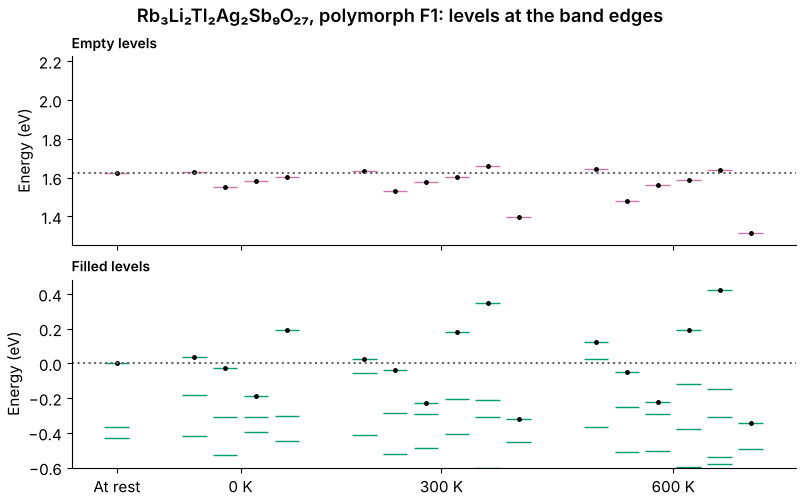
The levels at each band edge's wave vector in the main supercell, at rest and in each displaced arrangement that is used, measured from the highest filled level at rest. Black dots are the means that stand for the edges, and the dotted lines are those at rest.

### Limits

No bar covers the functional's error in the coupling, or the error of the expansion's part. Self-trapping and spin–orbit coupling are left out. Each edge is followed at one wave vector, and another may pass it.

Fröhlich's coupling constant is 7.1 for holes, from the masses at the very edges and summed over all polar phonons (thermally averaged masses and one effective phonon, as used for mobility, give other values). The longer polar waves are taken only to lowest order, which no bar covers.

The longer polar waves' part is for a free electron and a free hole, and would be smaller for a bound pair. Its bar is from halving and doubling the masses.

The expansion by zero-point motion is left out.

### Wall time and hardware

Phonons by finite displacements in PET-MAD, supercells of 45 atoms: 68 s of wall time on 16 virtual x86-64 CPUs (AMD EPYC), loading included
VASP, r²SCAN+rVV10, self-consistent supercell of 45 atoms: 2 min of wall time in one run, on 60 virtual x86-64 CPUs of shared hosts
VASP, r²SCAN+rVV10, self-consistent supercell of 45 atoms: a median of 9 min of wall time each (6 to 64 over 17 runs, to the nearest minute), on 16 virtual x86-64 CPUs of shared hosts
